# The orderings of MnAg2B12O21 on framework F2

The nominal charges in MnAg2B12O21 are Mn +2, Ag +2, B +3 and O -2. This lists ways in which its elements can be arranged on one framework, each relaxed, atoms and cell together. These energies come from a learned interatomic potential, not from DFT, and are for static structures at zero pressure.

Framework F2 was taken from state S9. In its cell of 36 atoms, Mn and Ag share sites, which gives 3 arrangements. With the shared sites taken as alike it has space group P1, and 1 symmetry operations map the cell on itself. Symmetry leaves 3 distinct ones, and all were relaxed.

The mean cell, in Å and degrees: a 6.789, b 7.263, c 8.183, α 108.7, β 99.0, γ 87.7
Its other atoms, in fractional coordinates:
B 0.114 0.362 0.622
B 0.722 0.275 0.171
B 0.431 0.710 0.152
B 0.188 0.788 0.356
B 0.820 0.186 0.619
B 0.612 0.222 0.858
B 0.914 0.577 0.374
B 0.303 0.668 0.843
B 0.647 0.753 0.966
B 0.096 0.792 0.634
B 0.382 0.192 0.037
B 0.983 0.096 0.358
O 0.964 0.329 0.714
O 0.750 0.297 0.997
O 0.281 0.654 0.012
O 0.058 0.606 0.287
O 0.819 0.776 0.924
O 0.192 0.182 0.062
O 0.154 0.822 0.812
O 0.868 0.125 0.193
O 0.762 0.451 0.312
O 0.257 0.497 0.704
O 0.390 0.735 0.313
O 0.661 0.162 0.693
O 0.920 0.692 0.550
O 0.500 0.733 0.839
O 0.427 0.192 0.880
O 0.837 0.066 0.461
O 0.221 0.848 0.548
O 0.616 0.737 0.122
O 0.524 0.212 0.162
O 0.107 0.264 0.454
O 0.101 0.930 0.285
The shared sites:
1 0.017 0.972 0.011
2 0.571 0.744 0.578
3 0.022 0.463 0.006

Each line gives the elements on the shared sites in that order, the space group before relaxing if it isn't P1, the number of arrangements that symmetry makes the same as this one, the relaxed volume in Å³/atom, and the energy in meV per atom above the lowest state of MnAg2B12O21 that the search found. 

Ag Ag Mn, ×1, 10.41, +29.0
Mn Ag Ag, ×1, 10.58, +13.8
Ag Mn Ag, ×1, 10.38, +62.1

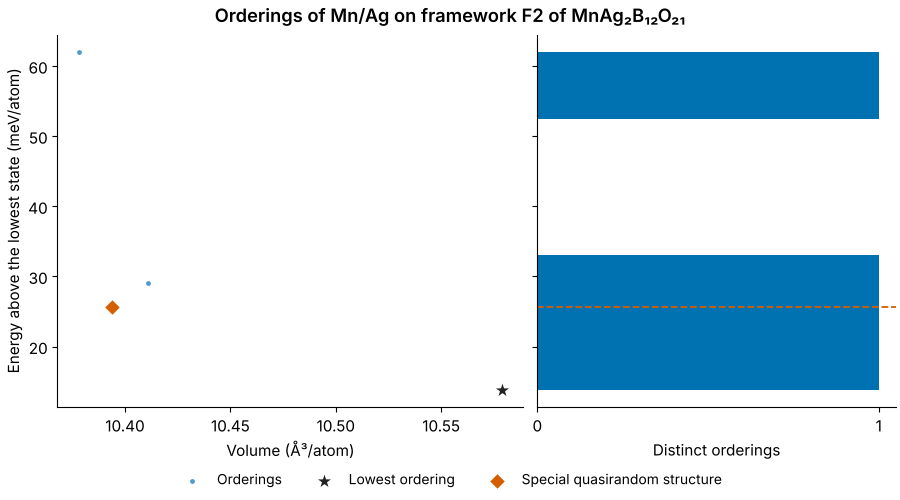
The 3 distinct orderings of Mn/Ag in the 36-atom cell of framework F2 lie from +13.8 to +62.1 meV/atom once relaxed. The special quasirandom structure lies at +25.6. The mean over all arrangements is +35.0.
